# Phonon polaritons: Eu3Nb4CrO16, polymorph S1

The nominal charges in Eu3Nb4CrO16 are Eu +3, Nb +5, Cr +3 and O -2.

The modes are from r²SCAN+rVV10 with a Hubbard U of 3.61 eV on Cr and 3.21 eV on Eu, and the response to a field from HSE06, in our DFT code. The log of the vibrations tells of the spins and the U.

Light and a polar vibration of the same frequency mix into a phonon polariton. Its wave vector is k = 2πν√ε(ν), where ε(ν) is ε∞ plus each mode's S/(ν₀² − ν²). The strengths S follow from the Born charges and the modes, and are printed in the log of the infrared spectrum.

With ε∞ of 4.812, 4.519 and 4.689 along x, y and z, and without damping, these give the following. A dash marks a negative permittivity, at which no wave travels. Only the diagonal is used, which is approximate in a crystal of this low symmetry.

| cm⁻¹ | ε xx | ε yy | ε zz | k/2π along x, y, z's fields (cm⁻¹) |
| --- | --- | --- | --- | --- |
| 15.4 | 18.92 | 14.48 | 17.24 | 67 59 64 |
| 30.4 | 19.10 | 14.59 | 17.36 | 133 116 127 |
| 45.4 | 19.42 | 14.79 | 17.57 | 200 175 190 |
| 60.4 | 19.89 | 14.93 | 17.81 | 269 233 255 |
| 75.4 | 20.61 | 15.43 | 18.25 | 342 296 322 |
| 90.4 | 21.73 | 16.88 | 18.87 | 421 371 393 |
| 105.4 | 23.79 | 15.53 | 19.82 | 514 415 469 |
| 120.4 | 21.28 | 17.06 | 20.68 | 555 497 548 |
| 135.4 | 26.51 | 19.69 | 57.16 | 697 601 1024 |
| 150.4 | 31.24 | 10.30 | 25.13 | 841 483 754 |
| 165.4 | 36.89 | -3.98 | -326.84 | 1005 – – |
| 180.4 | 375.45 | 12.23 | 41.76 | 3496 631 1166 |
| 195.4 | -91.16 | 15.73 | -29.29 | – 775 – |
| 210.4 | 17.49 | 17.11 | 20.86 | 880 870 961 |
| 225.4 | -14.27 | 21.58 | 20.60 | – 1047 1023 |
| 240.4 | 0.91 | 31.92 | 27.09 | 229 1358 1251 |
| 255.4 | 0.45 | -30.46 | 19.46 | 172 – 1127 |
| 270.4 | 20.82 | 53.34 | 83.02 | 1234 1975 2464 |
| 285.4 | 8.35 | 5.91 | 62.88 | 825 694 2263 |
| 300.4 | 39.89 | 3.26 | -0.34 | 1897 543 – |
| 315.4 | -32.64 | 87.51 | -18.05 | – 2950 – |
| 330.4 | -6.04 | 14.04 | 8.99 | – 1238 991 |
| 345.4 | 0.24 | 20.27 | 166.65 | 168 1555 4459 |
| 360.4 | 3.43 | 31.84 | -4.93 | 667 2034 – |
| 375.4 | 5.80 | -33.11 | 7.91 | 904 – 1056 |
| 390.4 | 8.08 | 51.83 | 19.64 | 1109 2811 1730 |
| 405.4 | 11.75 | 121.57 | 55.43 | 1389 4470 3018 |
| 420.4 | 8.12 | -35.87 | -19.04 | 1198 – – |
| 435.4 | 13.54 | -22.06 | -8.98 | 1602 – – |
| 450.4 | 28.43 | -7.78 | 14.67 | 2401 – 1725 |
| 465.4 | 1.73 | 27.39 | -10.04 | 612 2436 – |
| 480.4 | 12.46 | 1.11 | 3.70 | 1696 506 924 |
| 495.4 | 27.63 | -5.40 | 25.52 | 2604 – 2503 |
| 510.4 | 60.80 | 3.27 | 47.36 | 3980 923 3513 |
| 525.4 | -14.73 | 11.56 | -25.32 | – 1786 – |
| 540.4 | 1.50 | -5.59 | -9.20 | 662 – – |
| 555.4 | 14.55 | 4.40 | -0.18 | 2119 1165 – |
| 570.4 | 4.97 | 12.09 | -3.17 | 1271 1984 – |
| 585.4 | 12.73 | 43.03 | 1.98 | 2089 3840 823 |
| 600.4 | 24.84 | -58.34 | 11.08 | 2992 – 1999 |
| 615.4 | -28.05 | -20.78 | -48.15 | – – – |
| 630.4 | -3116.35 | -7.77 | -1123.68 | – – – |
| 645.4 | 263.97 | -5.30 | 13.47 | 10486 – 2369 |
| 660.4 | -37.90 | -2.00 | -7.79 | – – – |
| 675.4 | -18.47 | -2.27 | -4.77 | – – – |
| 690.4 | -11.81 | -0.97 | -3.28 | – – – |
| 705.4 | -8.29 | 0.02 | -2.29 | – 111 – |
| 720.4 | -6.07 | 1.00 | -1.56 | – 721 – |
| 735.4 | -4.52 | 2.22 | -0.99 | – 1096 – |
| 750.4 | -3.36 | 4.54 | -0.52 | – 1600 – |
| 765.4 | -2.43 | 21.90 | -0.12 | – 3582 – |
| 780.4 | -1.62 | -2.61 | 0.22 | – – 365 |
| 795.4 | 0.01 | -2.54 | 0.56 | 88 – 596 |
| 810.4 | -1.06 | -0.94 | 0.75 | – – 701 |
| 825.4 | -0.46 | -0.15 | 0.99 | – – 820 |
| 840.4 | -0.05 | 0.36 | 1.19 | – 507 915 |
| 855.4 | 0.29 | 0.74 | 1.38 | 461 736 1004 |
| 870.4 | 0.58 | 1.04 | 1.55 | 666 887 1083 |
| 885.4 | 0.84 | 1.28 | 1.70 | 813 1002 1156 |
| 900.4 | 1.07 | 1.49 | 1.85 | 933 1099 1223 |
| 915.4 | 1.28 | 1.67 | 1.98 | 1036 1183 1287 |
| 930.4 | 1.47 | 1.83 | 2.10 | 1127 1258 1347 |
| 945.4 | 1.64 | 1.97 | 2.21 | 1210 1327 1405 |
| 960.4 | 1.79 | 2.10 | 2.31 | 1286 1390 1460 |
| 975.4 | 1.93 | 2.21 | 2.41 | 1357 1451 1514 |
| 990.4 | 2.07 | 2.32 | 2.50 | 1423 1508 1566 |
| 1005.4 | 2.19 | 2.41 | 2.58 | 1487 1562 1616 |
| 1020.4 | 2.30 | 2.50 | 2.66 | 1547 1614 1665 |
| 1035.4 | 2.40 | 2.59 | 2.74 | 1605 1665 1713 |
| 1050.4 | 2.50 | 2.66 | 2.81 | 1660 1714 1760 |

Where some of the whole tensor's principal values are negative and others positive the crystal is hyperbolic, and guides light on cones. These are the ranges over which the number of negative values stays the same, leaving out those narrower than 3 cm⁻¹:

| From (cm⁻¹) | To (cm⁻¹) | Signs |
| --- | --- | --- |
| 162 | 165 | one principal value negative |
| 166 | 169 | one principal value negative |
| 181 | 185 | one principal value negative |
| 190 | 195 | one principal value negative |
| 212 | 239 | one principal value negative |
| 256 | 260 | one principal value negative |
| 279 | 282 | one principal value negative |
| 294 | 299 | two negative |
| 299 | 304 | one principal value negative |
| 309 | 316 | one principal value negative |
| 318 | 345 | one principal value negative |
| 347 | 363 | one principal value negative |
| 363 | 373 | one principal value negative |
| 373 | 378 | two negative |
| 378 | 383 | one principal value negative |
| 414 | 421 | two negative |
| 421 | 427 | two negative |
| 429 | 452 | two negative |
| 453 | 456 | one principal value negative |
| 456 | 462 | two negative |
| 462 | 466 | one principal value negative |
| 466 | 475 | two negative |
| 476 | 479 | one principal value negative |
| 491 | 497 | one principal value negative |
| 515 | 521 | one principal value negative |
| 522 | 532 | one principal value negative |
| 533 | 546 | two negative |
| 546 | 556 | one principal value negative |
| 560 | 590 | one principal value negative |
| 593 | 596 | one principal value negative |
| 596 | 612 | two negative |
| 615 | 630 | two negative |
| 633 | 641 | two negative |
| 642 | 647 | two negative |
| 647 | 663 | all three negative |
| 664 | 705 | all three negative |
| 705 | 749 | two negative |
| 749 | 769 | one principal value negative |
| 769 | 781 | two negative |
| 782 | 798 | two negative |
| 798 | 829 | two negative |
| 829 | 836 | one principal value negative |
| 836 | 850 | one principal value negative |

A flat face binds a surface polariton near where ε rises through −1, and a small sphere resonates where it rises through −2. Taking each axis as if it were isotropic, and leaving out crossings that lie within 1 cm⁻¹ of a mode with strength along that axis:

| Axis | ε = −1 (cm⁻¹) | ε = −2 (cm⁻¹) |
| --- | --- | --- |
| x | 185, 194, 199, 210, 238, 276, 284, 341, 415, 464, 502, 537, 565, 618, 634, 790, 811 | 185, 194, 199, 210, 236, 276, 283, 339, 415, 463, 502, 535, 565, 618, 634, 773, 802 |
| y | 149, 166, 259, 275, 283, 298, 317, 378, 399, 427, 461, 477, 501, 545, 593, 662, 690, 781, 810 | 149, 166, 259, 275, 282, 298, 317, 377, 399, 427, 460, 475, 500, 544, 593, 660, 678, 781, 799 |
| z | 169, 192, 196, 278, 300, 323, 364, 442, 474, 504, 555, 576, 626, 643, 735 | 169, 192, 196, 278, 300, 322, 363, 441, 473, 504, 554, 573, 626, 643, 711 |

With a break of under 0.5 cm⁻¹ taken as none, the widest band in which ε is under −1 is 647.0–790.2 cm⁻¹ along x, 596.0–661.9 cm⁻¹ along y and 647.0–735.1 cm⁻¹ along z. Such a band can end within 1 cm⁻¹ of a mode, and so at a crossing that the table leaves out.

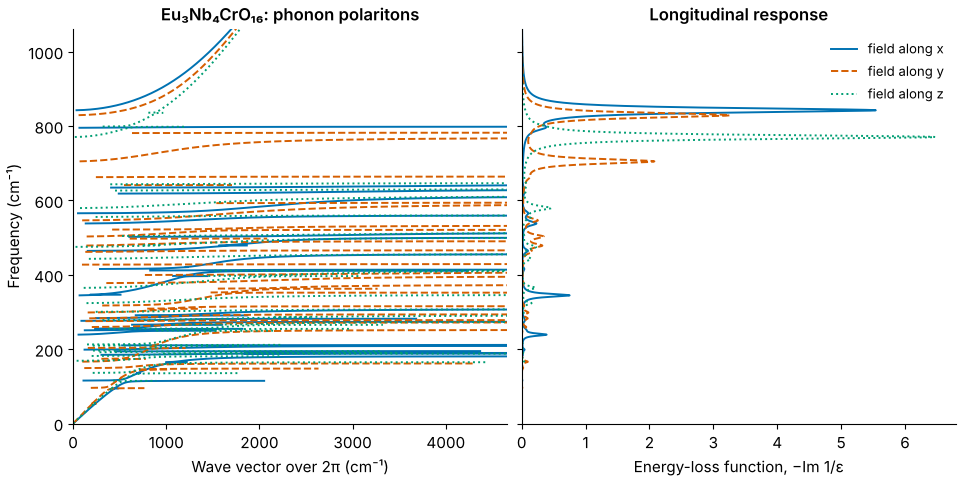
Left: the dispersion of light in polymorph S1 of Eu3Nb4CrO16, without damping, for a field along each Cartesian axis. No wave travels where a curve is missing. Right: the energy-loss function with the assumed widths, which peaks at the longitudinal frequencies.

The widest ranges over which it is hyperbolic without a break, on a grid with steps of 0.18 cm⁻¹, are 705–850, 409–479 and 560–612 cm⁻¹.
